# The vibrations of Al3Co2Cu9B2P2Cl36

The nominal charges in Al3Co2Cu9B2P2Cl36 are Al +3, Co +3, Cu +1, B +3, P +3 and Cl -1. These are the harmonic vibrations of its low states, in a learned interatomic potential.

## S1, at 0.0 meV/atom

Harmonic phonons, in a supercell of 54 atoms: the mean frequency is 6.24 THz and the highest 23.33 THz.
This small supercell only interpolates most wave vectors, so imaginary modes in it are weak evidence of instability. They came out at q = (0, 0.5, 0.5), 0.63i THz (its cell is too large to follow); q = (0, 0, 0.5), 0.40i THz (its cell is too large to follow); q = (0.5, 0.5, 0.5), 0.38i THz (its cell is too large to follow); q = (0.5, 0, 0.5), 0.36i THz (its cell is too large to follow).
On the mesh, 0.3% of the modes came out below 0.3i THz. Imaginary modes count as real in what follows.
The zero-point energy is 38.7 meV/atom. The vibrational free energy is -23.6 meV/atom at 300 K and -340.3 at 900 K, with entropies of 4.30 and 7.43 k per atom.

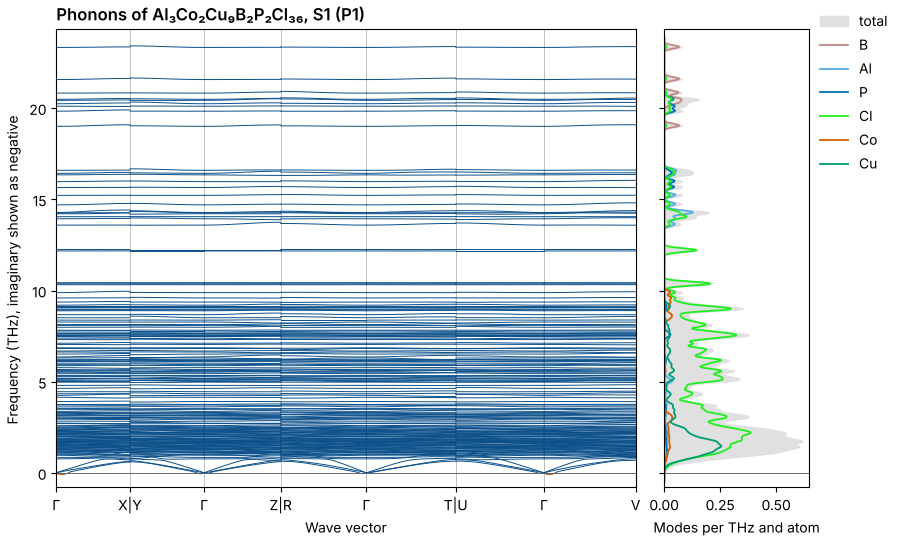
The phonon dispersion of S1, the lowest state, and its density of states by element, from finite displacements in a supercell of 432 atoms in the learned potential, with no splitting of longitudinal and transverse optical modes at Γ. No branch is imaginary by more than 0.1i THz. The search's smaller supercell had given 0.63i THz at q = (0, 0.5, 0.5), which this one doesn't bear out. The top tenth of the frequency range, which ends near 23.4 THz, is 86% B by kinetic energy, and the lowest 15% of the modes are 49% Cl and 42% Cu.

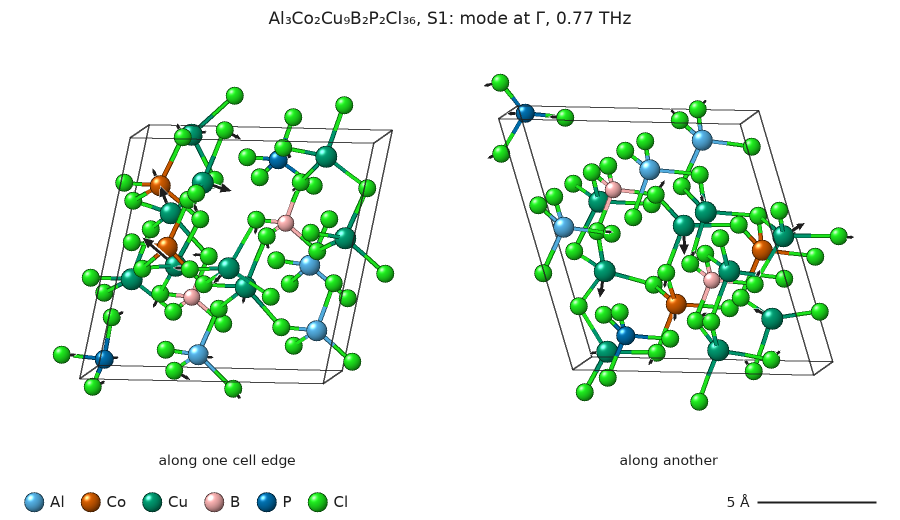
The lowest optical mode at Γ, in S1: 0.77 THz (26 cm⁻¹). By kinetic energy it is 76% Cu and 19% Cl. The arrows give the atoms' displacements, much enlarged and seen along two edges of the cell. Those under 15% of the largest are left out.

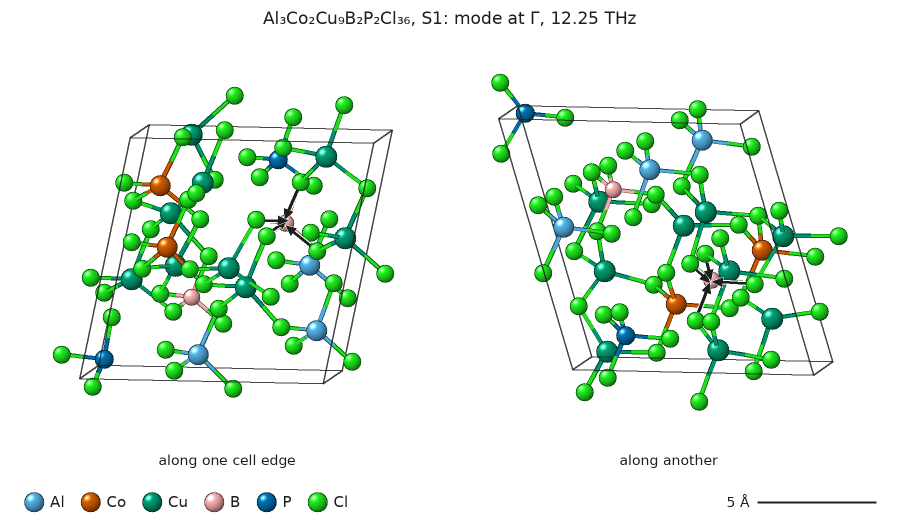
The mode at Γ in which Cl carries most of the motion, in S1: 12.25 THz (409 cm⁻¹). By kinetic energy it is 100% Cl. The arrows give the atoms' displacements, much enlarged and seen along two edges of the cell. Those under 15% of the largest are left out.

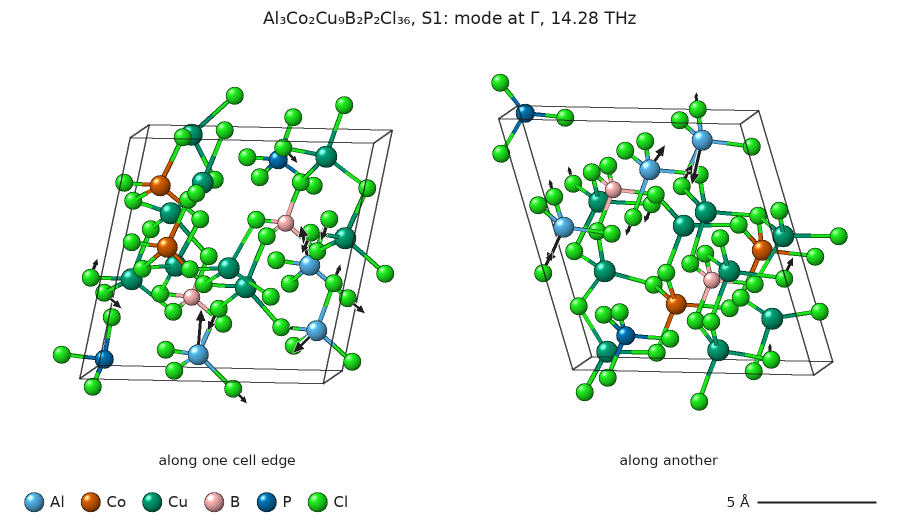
The mode at Γ in which Al carries most of the motion, in S1: 14.28 THz (476 cm⁻¹). By kinetic energy it is 66% Al and 33% Cl. The arrows give the atoms' displacements, much enlarged and seen along two edges of the cell. Those under 15% of the largest are left out.

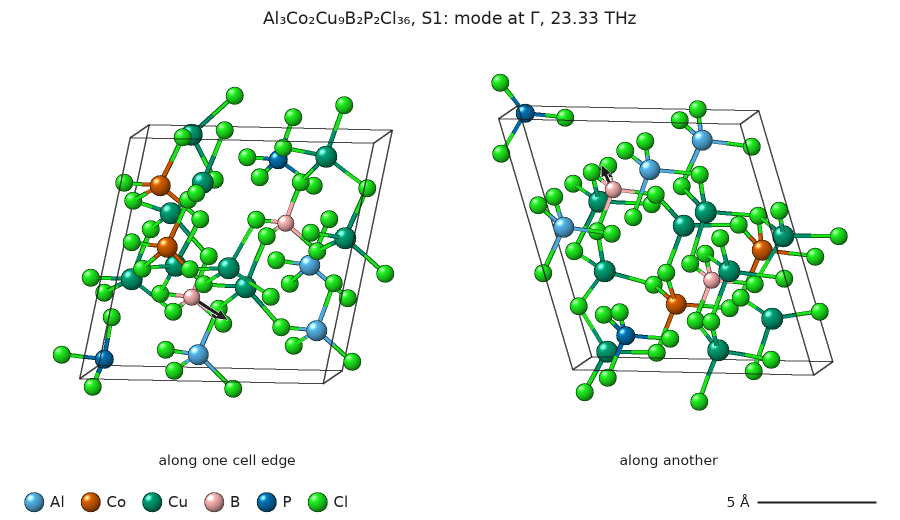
The highest mode at Γ, in S1: 23.33 THz (778 cm⁻¹). By kinetic energy it is 86% B and 14% Cl. The arrows give the atoms' displacements, much enlarged and seen along two edges of the cell. Those under 15% of the largest are left out.

## S109, at +5.3 meV/atom

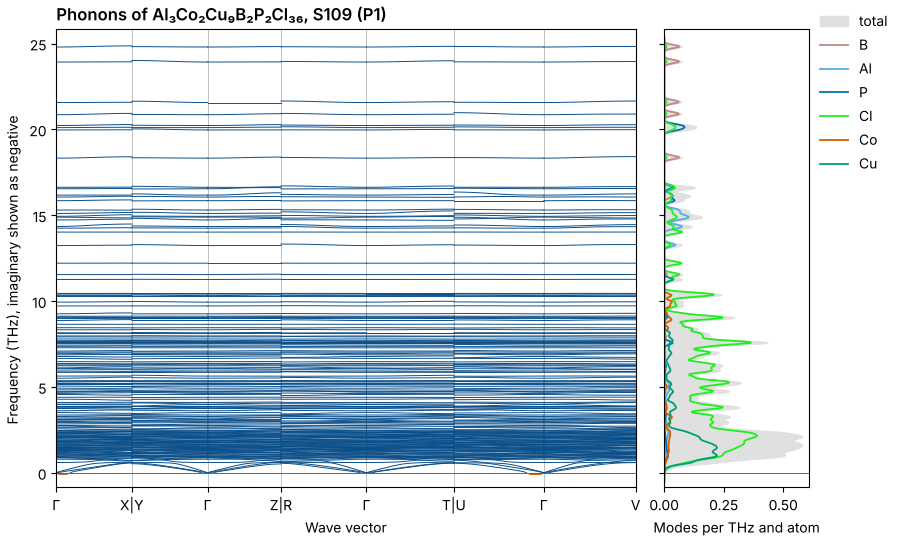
The phonon dispersion of S109, at +5.3 meV/atom, and its density of states by element, from finite displacements in a supercell of 432 atoms in the learned potential, with no splitting of longitudinal and transverse optical modes at Γ. No branch is imaginary by more than 0.1i THz. The top tenth of the frequency range, which ends near 24.9 THz, is 86% B by kinetic energy, and the lowest 15% of the modes are 49% Cl and 43% Cu.

## S118, at +5.4 meV/atom

Harmonic phonons, in a supercell of 54 atoms: the mean frequency is 6.25 THz and the highest 23.52 THz.
This small supercell only interpolates most wave vectors, so imaginary modes in it are weak evidence of instability. They came out at q = (0, 0.5, 0.5), 0.52i THz (its cell is too large to follow); q = (0.5, 0.5, 0.5), 0.43i THz (its cell is too large to follow).
On the mesh, 0.3% of the modes came out below 0.3i THz. Imaginary modes count as real in what follows.
The zero-point energy is 38.8 meV/atom. The vibrational free energy is -24.1 meV/atom at 300 K and -342.2 at 900 K, with entropies of 4.33 and 7.46 k per atom.

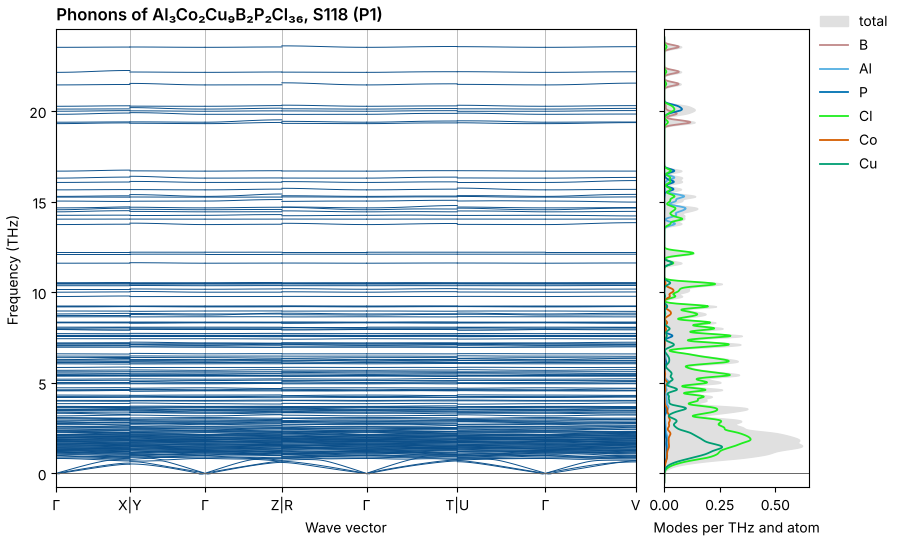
The phonon dispersion of S118, at +5.4 meV/atom, and its density of states by element, from finite displacements in a supercell of 432 atoms in the learned potential, with no splitting of longitudinal and transverse optical modes at Γ. No branch is imaginary by more than 0.1i THz. The search's smaller supercell had given 0.52i THz at q = (0, 0.5, 0.5), which this one doesn't bear out. The top tenth of the frequency range, which ends near 23.6 THz, is 86% B by kinetic energy, and the lowest 15% of the modes are 52% Cl and 40% Cu.
